# Growing a film: the amorphous limit and substrates: Nb5Ag3Cl28, polymorph S2

The nominal charges in Nb5Ag3Cl28 are Nb +5, Ag +1 and Cl -1.

Five copies of S1, of 108 atoms each, were melted in the learned potential at 2000 K, which is superheated and no melting point, and held there for 8 ps. Each liquid was relaxed as it stood, and also cooled from 1500 to 400 K at 34.4 K/ps and then relaxed.

To melt it, the crystal was expanded and heated in steps. The slowest element's mean square displacement in each step, as the median of the five, and then in each held liquid over its second half:
```
1200 K  2.53 Å²
1600 K  3.52 Å²
2000 K  6.21 Å²
in the liquids: 6.2 6.8 10.1 6.2 10.2 Å²
```

Energies in meV/atom at 0 K. Strongest Bragg peak (S1 has 0.96; above 0.5 not counted as a glass). Share of the nominal anions bonded to another one.
```
melt  quench   E - E(S1)  V/V(S1)  Bragg peak  paired anions
   1  at once      +52.3     1.15        0.18           0.00
   2  at once      +42.8     1.10        0.21           0.00
   3  at once      +39.3     1.12        0.26           0.00
   4  at once      +37.2     1.10        0.18           0.00
   5  at once      +51.6     1.13        0.14           0.00
   1  cooled       +37.9     1.11        0.15           0.00
   2  cooled       +45.7     1.15        0.12           0.00
   3  cooled       +30.0     1.09        0.19           0.00
   4  cooled       +39.7     1.11        0.22           0.00
   5  cooled       +40.2     1.11        0.23           0.00
at once: 5 glasses, lowest +37.2, mean +44.6, standard deviation 7.0
cooled: 5 glasses, lowest +30.0, mean +38.7, standard deviation 5.7
```

The samples are small and were cooled in picoseconds, so a real amorphous film would lie lower, and the limit is an upper bound. The standard deviation is between melts, and leaves out the error of the potential. Only lattices were compared, with nothing calculated of the interface or of reactions at it. Matches in large cells often arise by chance.

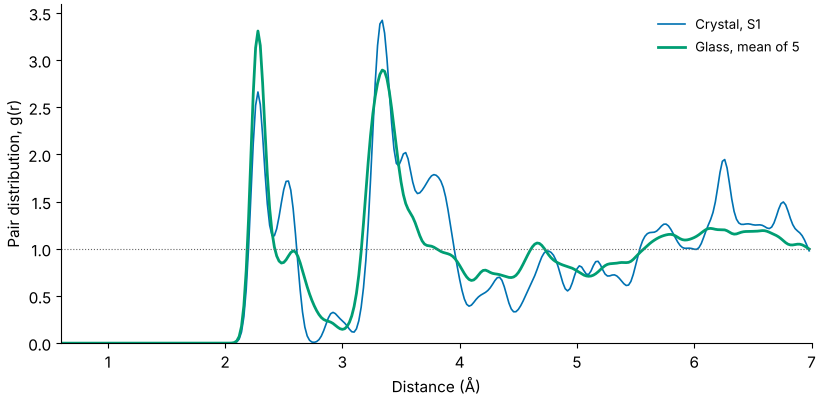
The pair distribution of all atoms in S1 and in the cooled glasses, broadened by 0.05 Å.

Each close polymorph's matches follow. Planes are indexed in the conventional cell on the first line, and a positive strain stretches the film.

```
S2: P1, a b c 6.312 11.213 13.471, angles 89.8 89.8 74.4, from DFT
substrate  face        film plane  cells, film:substrate  area (Å²)  film's strains (%)
AlN        (0 0 0 1)   (0 0 1)                       1:8       66.6  -0.25 -1.98
SiC        (0 0 0 1)   (0 0 1)                       1:8       65.5  -1.13 -2.84
BaF2       (1 1 0)     (0 1 0)                       1:3       80.6  -2.25 -2.97
ZnO        (0 0 0 1)   (0 1 1)                      1:12      108.5  +2.44 -2.67
LiF        (0 0 1)     (0 1 1)                      1:14      110.7  +2.68 -0.90
substrates that match: 5 of 29
```

```
S3: P1, a b c 6.308 9.299 15.827, angles 84.2 89.9 89.7, from DFT
substrate  face        film plane  cells, film:substrate  area (Å²)  film's strains (%)
AlN        (0 0 0 1)   (0 1 0)                      1:12      100.0  +1.83 -1.67
BaF2       (1 1 0)     (0 1 1)                       1:4      107.5  -0.51 -2.25
SiC        (0 0 0 1)   (0 1 0)                      1:12       98.2  +0.92 -2.54
KCl        (0 0 1)     (0 0 1)                       2:6      116.5  +0.53 -1.26
LiF        (0 0 1)     (0 0 1)                      2:15      118.6  +1.47 -0.34
TiO2       (1 1 0)     (0 1 1)                       1:6      114.8  +2.75 +1.01
substrates that match: 6 of 29
```

```
S5: P1, a b c 6.292 9.329 15.728, angles 84.3 89.7 89.8, from DFT
substrate  face        film plane  cells, film:substrate  area (Å²)  film's strains (%)
BaF2       (1 1 0)     (0 1 1)                       1:4      107.5  -0.18 -2.02
SiC        (0 0 0 1)   (0 1 0)                      1:12       98.2  +1.58 -2.31
AlN        (0 0 0 1)   (0 1 0)                      1:12      100.0  +2.49 -1.44
KCl        (0 0 1)     (0 0 1)                       2:6      116.5  +0.20 -1.00
LiF        (0 0 1)     (0 0 1)                      2:15      118.6  +1.13 -0.08
substrates that match: 5 of 29
```

```
S4: P1, a b c 6.302 11.155 13.554, angles 89.9 89.7 73.9, from DFT
substrate  face        film plane  cells, film:substrate  area (Å²)  film's strains (%)
AlN        (0 0 0 1)   (0 0 1)                       1:8       66.6  +0.27 -1.63
SiC        (0 0 0 1)   (0 0 1)                       1:8       65.5  -0.61 -2.50
ZnO        (0 0 0 1)   (0 1 1)                      1:12      108.5  +2.56 -2.84
LiF        (0 0 1)     (0 1 1)                      1:14      110.7  +2.66 -0.93
substrates that match: 4 of 29
```

```
S9: P1, a b c 6.327 9.271 15.773, angles 84.2 90.0 89.7, from DFT
substrate  face        film plane  cells, film:substrate  area (Å²)  film's strains (%)
MgF2       (1 1 0)     (0 0 1)                       1:3       59.1  +2.73 -1.97
AlN        (0 0 0 1)   (0 1 0)                      1:12      100.0  +2.17 -1.96
BaF2       (1 1 0)     (0 1 1)                       1:4      107.5  -0.18 -2.55
SiC        (0 0 0 1)   (0 1 0)                      1:12       98.2  +1.26 -2.83
LiF        (0 0 1)     (0 1 -1)                     1:15      118.6  -0.56 -1.20
KCl        (0 0 1)     (0 0 1)                       2:6      116.5  +0.84 -1.55
substrates that match: 7 of 29, the first 6 shown
```

```
S7: P1, a b c 6.305 10.971 13.867, angles 87.8 78.4 82.2, from DFT
substrate  face        film plane  cells, film:substrate  area (Å²)  film's strains (%)
LiF        (0 0 1)     (0 1 0)                      1:11       87.0  +2.19 -0.61
substrates that match: 1 of 29
```

```
S27: P1, a b c 6.264 9.556 16.045, angles 94.2 99.1 97.2, from DFT
substrate  face        film plane  cells, film:substrate  area (Å²)  film's strains (%)
AlN        (0 0 0 1)   (0 1 0)                      1:12      100.0  +2.68 -1.90
SiC        (0 0 0 1)   (0 1 0)                      1:12       98.2  +1.77 -2.77
LiF        (0 0 1)     (0 1 -1)                     1:14      110.7  +0.40 -0.38
GaP        (0 0 1)     (0 0 1)                       2:8      118.3  +2.64 -2.93
substrates that match: 4 of 29
```

```
S13: P1, a b c 6.351 9.535 15.868, angles 83.4 81.4 79.1, from DFT
substrate  face        film plane  cells, film:substrate  area (Å²)  film's strains (%)
Al2O3      (0 0 0 1)   (0 0 1)                       2:6      117.2  -0.37 -1.07
substrates that match: 1 of 29
```

```
S19: P1, a b c 6.332 9.578 15.962, angles 83.2 81.2 78.7, from DFT
substrate  face        film plane  cells, film:substrate  area (Å²)  film's strains (%)
Al2O3      (0 0 0 1)   (0 0 1)                       2:6      117.2  -0.38 -1.08
AlN        (0 0 0 1)   (0 1 -1)                     1:14      116.6  -0.57 -2.92
substrates that match: 2 of 29
```

```
S12: P1, a b c 6.405 9.523 15.770, angles 83.2 80.2 82.5, from DFT
substrates that match: 0 of 29
```

Those substrates' conventional cells, in Å, as relaxed in r²SCAN+rVV10:
```
AlN      P6_3mc    3.101 3.101 4.969
SiC      P6_3mc    3.074 3.074 10.063
BaF2     Fm-3m     6.166 6.166 6.166
ZnO      P6_3mc    3.231 3.231 5.201
LiF      Fm-3m     3.977 3.977 3.977
KCl      Fm-3m     6.230 6.230 6.230
TiO2     P4_2/mnm  4.583 4.583 2.951
MgF2     P4_2/mnm  4.595 4.595 3.030
GaP      F-43m     5.439 5.439 5.439
Al2O3    R-3c      4.750 4.750 12.962
```
